# Absorption with the atoms in motion: Sc2SnI8, polymorph F1

The nominal charges in Sc2SnI8 are Sc +3, Sn +2 and I -1.

## Absorption with the atoms in motion, of Sc2SnI8 in polymorph F1

Structure: F1-1 (P-1), 22 atoms; these results are for that ordering alone

Displacing a supercell's atoms lets light drive transitions that the static crystal forbids, by momentum or by symmetry, and it shifts and smears the allowed ones. So the independent-particle spectrum of the main supercell of 66 atoms, from the calculation of the gap against temperature, is compared at rest and as displaced for 300 K. Each is VASP's, in r²SCAN+rVV10 at the held density, on a 3×3×2 mesh of 9 distinct wave vectors, with Gaussians of 0.1 eV. It is used up to 2.97 eV, within which the empty bands cover every transition. The density comes from one wave vector and the mesh need not have the crystal's symmetry, so directions that should be alike can differ a little.

### At rest

The least gap on the mesh is 1.9032 eV. VASP printed these diagonal components:

```
  frequency dependent IMAGINARY DIELECTRIC FUNCTION (independent particle, no local field effects) density-density
     E(ev)      X         Y         Z
    1.000000    0.000000    0.000000    0.000000
    1.100000    0.000000    0.000000    0.000000
    1.200000    0.000000    0.000000    0.000000
    1.300000    0.000000    0.000000    0.000000
    1.400000    0.000000    0.000000    0.000000
    1.500000    0.000000    0.000000    0.000000
    1.600000    0.000000    0.000000    0.000001
    1.700000    0.000048    0.000025    0.000300
    1.800000    0.002157    0.001063    0.012940
    1.900000    0.024273    0.013255    0.149472
    2.000000    0.106160    0.085686    0.816235
    2.100000    0.300190    0.232087    1.967547
    2.200000    1.057925    0.357026    2.983955
    2.300000    3.172648    0.503238    3.961538
    2.400000    4.318615    0.559889    3.620980
    2.500000    3.527864    0.674216    2.727453
    2.600000    4.654715    0.982955    2.316731
    2.700000    5.229733    1.324730    2.915773
    2.800000    4.140472    1.649972    4.111623
    2.900000    3.588832    2.230863    5.291120
```

### At 300 K, pattern 1, forward

The least gap on the mesh is 1.4672 eV. VASP printed these diagonal components:

```
  frequency dependent IMAGINARY DIELECTRIC FUNCTION (independent particle, no local field effects) density-density
     E(ev)      X         Y         Z
    1.000000    0.000000    0.000000    0.000000
    1.100000    0.000000    0.000000    0.000000
    1.200000    0.000004    0.000004    0.000026
    1.300000    0.000482    0.000386    0.002898
    1.400000    0.011387    0.006811    0.054194
    1.500000    0.061696    0.027155    0.223490
    1.600000    0.092056    0.043222    0.315303
    1.700000    0.118144    0.081031    0.524066
    1.800000    0.224223    0.202492    1.429296
    1.900000    0.479397    0.301539    2.275333
    2.000000    1.289318    0.335116    2.474540
    2.100000    2.036839    0.439859    2.949010
    2.200000    2.324935    0.565774    2.781355
    2.300000    3.091072    0.722567    2.549095
    2.400000    3.493351    0.905546    2.801121
    2.500000    4.259683    1.180085    3.137709
    2.600000    4.520156    1.428160    3.432880
    2.700000    4.183188    1.646981    3.642333
    2.800000    3.684766    2.167668    3.760915
    2.900000    3.457061    2.957654    3.999230
```

### At 300 K, pattern 1, reversed

The least gap on the mesh is 1.9146 eV. VASP printed these diagonal components:

```
  frequency dependent IMAGINARY DIELECTRIC FUNCTION (independent particle, no local field effects) density-density
     E(ev)      X         Y         Z
    1.000000    0.000000    0.000000    0.000000
    1.100000    0.000000    0.000000    0.000000
    1.200000    0.000000    0.000000    0.000000
    1.300000    0.000000    0.000000    0.000000
    1.400000    0.000000    0.000000    0.000000
    1.500000    0.000000    0.000000    0.000000
    1.600000    0.000000    0.000000    0.000000
    1.700000    0.000059    0.000013    0.000106
    1.800000    0.003601    0.000919    0.007367
    1.900000    0.040615    0.014534    0.112459
    2.000000    0.125767    0.067742    0.511956
    2.100000    0.361232    0.144772    1.152448
    2.200000    1.156544    0.273194    2.007645
    2.300000    2.573762    0.561022    3.246055
    2.400000    3.551591    0.898009    3.730888
    2.500000    4.030071    1.107704    3.135492
    2.600000    4.182710    1.304130    2.978619
    2.700000    3.945846    1.696139    3.424352
    2.800000    3.831980    2.257849    4.140032
    2.900000    4.037593    2.873423    4.536349
```

### At 300 K, pattern 2, forward

The least gap on the mesh is 1.7268 eV. VASP printed these diagonal components:

```
  frequency dependent IMAGINARY DIELECTRIC FUNCTION (independent particle, no local field effects) density-density
     E(ev)      X         Y         Z
    1.000000    0.000000    0.000000    0.000000
    1.100000    0.000000    0.000000    0.000000
    1.200000    0.000000    0.000000    0.000000
    1.300000    0.000000    0.000000    0.000000
    1.400000    0.000000    0.000000    0.000000
    1.500000    0.000023    0.000012    0.000029
    1.600000    0.001416    0.000802    0.002832
    1.700000    0.016662    0.011496    0.067052
    1.800000    0.076243    0.049529    0.386345
    1.900000    0.218867    0.106405    0.868569
    2.000000    0.505793    0.226604    1.893011
    2.100000    1.352637    0.392818    3.169569
    2.200000    2.666327    0.447930    3.314917
    2.300000    3.306560    0.452753    2.662328
    2.400000    3.784452    0.560492    2.419567
    2.500000    4.482455    0.810059    2.576648
    2.600000    4.276885    1.123718    3.220094
    2.700000    4.148146    1.415342    4.016067
    2.800000    4.302320    1.886462    4.493331
    2.900000    4.714376    2.742156    4.680542
```

### At 300 K, pattern 2, reversed

The least gap on the mesh is 1.7988 eV. VASP printed these diagonal components:

```
  frequency dependent IMAGINARY DIELECTRIC FUNCTION (independent particle, no local field effects) density-density
     E(ev)      X         Y         Z
    1.000000    0.000000    0.000000    0.000000
    1.100000    0.000000    0.000000    0.000000
    1.200000    0.000000    0.000000    0.000000
    1.300000    0.000000    0.000000    0.000000
    1.400000    0.000000    0.000000    0.000000
    1.500000    0.000000    0.000000    0.000003
    1.600000    0.000067    0.000081    0.000612
    1.700000    0.003014    0.003232    0.021718
    1.800000    0.029992    0.031362    0.214433
    1.900000    0.126413    0.111346    0.831149
    2.000000    0.388427    0.204541    1.598898
    2.100000    1.003384    0.252682    1.930763
    2.200000    1.699176    0.360811    2.287885
    2.300000    2.084685    0.601961    2.571703
    2.400000    2.657926    1.008194    2.544890
    2.500000    3.156231    1.417675    2.616848
    2.600000    3.386339    1.687897    3.002265
    2.700000    3.912922    2.009847    3.548994
    2.800000    4.619423    2.515589    4.474111
    2.900000    4.301747    3.106624    4.921337
```

### The onset and the weight

VASP's data file has the same curves more finely. Averaged over the three directions, over steps of 0.02 eV, and over each pair of arrangements, they are:

```
E (eV), at rest, pattern 1, pattern 2
1.26 0.0000 0.0001 0.0000
1.28 0.0000 0.0003 0.0000
1.30 0.0000 0.0007 0.0000
1.32 0.0000 0.0013 0.0000
1.34 0.0000 0.0026 0.0000
1.36 0.0000 0.0046 0.0000
1.38 0.0000 0.0077 0.0000
1.40 0.0000 0.0122 0.0000
1.42 0.0000 0.0181 0.0000
1.44 0.0000 0.0255 0.0000
1.46 0.0000 0.0340 0.0000
1.48 0.0000 0.0431 0.0000
1.50 0.0000 0.0520 0.0000
1.52 0.0000 0.0600 0.0000
1.54 0.0000 0.0663 0.0001
1.56 0.0000 0.0708 0.0002
1.58 0.0000 0.0734 0.0005
1.60 0.0000 0.0751 0.0010
1.62 0.0000 0.0771 0.0020
1.64 0.0000 0.0811 0.0039
1.66 0.0000 0.0888 0.0072
1.68 0.0000 0.1017 0.0125
1.70 0.0001 0.1210 0.0208
1.72 0.0003 0.1472 0.0328
1.74 0.0007 0.1802 0.0494
1.76 0.0015 0.2194 0.0712
1.78 0.0029 0.2637 0.0986
1.80 0.0055 0.3114 0.1316
1.82 0.0097 0.3604 0.1701
1.84 0.0163 0.4085 0.2138
1.86 0.0264 0.4542 0.2627
1.88 0.0413 0.4968 0.3170
1.90 0.0629 0.5373 0.3776
1.92 0.0932 0.5781 0.4455
1.94 0.1344 0.6225 0.5219
1.96 0.1883 0.6734 0.6073
1.98 0.2560 0.7329 0.7015
2.00 0.3367 0.8012 0.8032
2.02 0.4286 0.8765 0.9105
2.04 0.5280 0.9557 1.0208
2.06 0.6308 1.0348 1.1319
2.08 0.7331 1.1103 1.2422
2.10 0.8332 1.1803 1.3501
2.12 0.9330 1.2448 1.4545
2.14 1.0380 1.3060 1.5537
2.16 1.1568 1.3684 1.6454
2.18 1.2983 1.4376 1.7269
2.20 1.4681 1.5193 1.7952
2.22 1.6667 1.6171 1.8487
2.24 1.8873 1.7314 1.8872
2.26 2.1175 1.8589 1.9131
2.28 2.3416 1.9924 1.9310
2.30 2.5435 2.1232 1.9470
2.32 2.7086 2.2432 1.9675
2.34 2.8251 2.3470 1.9978
2.36 2.8850 2.4331 2.0409
2.38 2.8854 2.5037 2.0968
2.40 2.8304 2.5630 2.1630
2.42 2.7316 2.6158 2.2351
2.44 2.6080 2.6656 2.3087
2.46 2.4826 2.7144 2.3801
2.48 2.3783 2.7622 2.4473
2.50 2.3130 2.8083 2.5097
2.52 2.2967 2.8512 2.5676
2.54 2.3309 2.8897 2.6221
2.56 2.4095 2.9229 2.6748
2.58 2.5211 2.9508 2.7277
2.60 2.6517 2.9743 2.7832
2.62 2.7871 2.9949 2.8440
2.64 2.9136 3.0149 2.9126
2.66 3.0206 3.0365 2.9906
2.68 3.1016 3.0612 3.0785
2.70 3.1553 3.0901 3.1757
2.72 3.1868 3.1234 3.2802
2.74 3.2058 3.1615 3.3895
2.76 3.2245 3.2046 3.5004
2.78 3.2542 3.2531 3.6099
2.80 3.3020 3.3076 3.7147
2.82 3.3692 3.3680 3.8118
2.84 3.4516 3.4335 3.8984
2.86 3.5410 3.5026 3.9721
2.88 3.6277 3.5733 4.0316
2.90 3.7024 3.6434 4.0770
2.92 3.7586 3.7117 4.1098
2.94 3.7930 3.7778 4.1331
```

Each is summed from zero, a row standing for 0.01 eV on either side, and the table gives the photon energy by which the area reaches each value. Areas are used since the mesh leaves spikes in the curve itself.

| Area under ε₂ from zero (eV) | Reached at rest by (eV) | At 300 K, pattern 1 (eV) | At 300 K, pattern 2 (eV) | Shift (meV) |
| --- | --- | --- | --- | --- |
| 0.01 | 1.961 | 1.597 | 1.818 | −254 ± 111 |
| 0.03 | 2.025 | 1.764 | 1.896 | −195 ± 66 |
| 0.1 | 2.124 | 1.931 | 2.013 | −152 ± 41 |
| 0.3 | 2.262 | 2.142 | 2.168 | −107 ± 13 |
| 1 | 2.532 | 2.475 | 2.507 | −41 ± 16 |

The area in each window, in eV, shows how the motion changes the absorption there.

| Window (eV) | At rest | At 300 K |
| --- | --- | --- |
| 1.0 to 1.5 | 0.0000 | 0.0018 ± 0.0018 |
| 1.5 to 2.0 | 0.0202 | 0.1168 ± 0.0278 |
| 2.0 to 2.5 | 0.9053 | 0.9066 ± 0.0136 |

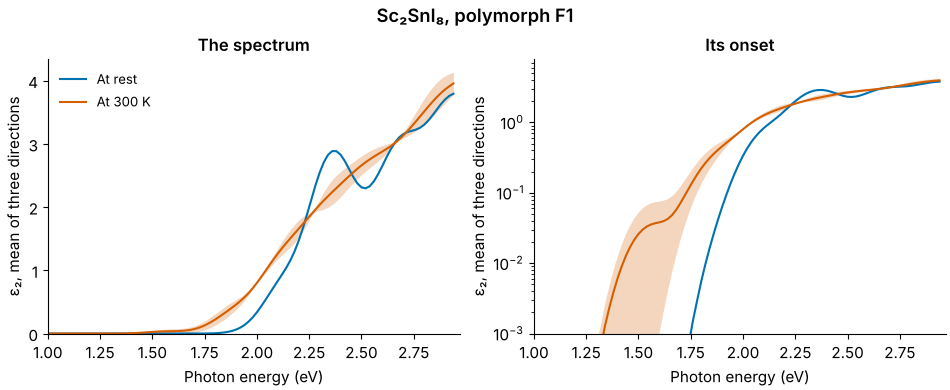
The imaginary part of the permittivity in a supercell of 66 atoms, at rest and displaced as at 300 K, on a linear and a logarithmic scale. The shading spans the two pairs of arrangements. Both curves have the same Gaussian smearing of 0.1 eV.

### Limits

The mesh's least gap at rest is 1.90 eV, against 1.91 eV at the wave vectors where the gap's shift is followed. A mesh this coarse can leave false peaks in either curve, and no finer one was tried.

The smallest areas can follow the smearing's tail and each arrangement's outermost levels, whose least gaps on the mesh are 1.47, 1.91, 1.73 and 1.80 eV. Those depend on the supercell's size, so these shifts aren't the gap's.

Electrons and holes don't interact, the gap is that of r²SCAN+rVV10, and spin–orbit coupling, thermal expansion and polar waves longer than the supercell are left out.

The bars are half the difference between two pairs of arrangements, and at least one in the last digit. They cover sampling alone, and two pairs can agree by chance.

The displacements are those of PET-MAD's harmonic phonons, and DFT's restoring work on them is 1.08 times the harmonic one.

### Wall time and hardware

VASP, r²SCAN+rVV10, self-consistent density and optical spectrum of a supercell of 66 atoms: 88 min of wall time in one run, on 60 virtual x86-64 CPUs of shared hosts, with one rank on each or on every other one
VASP, r²SCAN+rVV10, self-consistent density and optical spectrum of a supercell of 66 atoms: a median of 126.5 min of wall time each (111 to 218 over 4 runs, to the nearest minute), on 16 virtual x86-64 CPUs of shared hosts
